# Surface energies, cleavage and equilibrium shape: Y2Ta2Po, polymorph S1 (part 2 of 2)

Calculated in a learned interatomic potential, except where DFT or a functional is named. The DFT runs are in VASP (r²SCAN+rVV10).

Y2Ta2Po is treated as an alloy, with no charges.

## Slabs in DFT

```
  FREE ENERGIE OF THE ION-ELECTRON SYSTEM (eV)
  ---------------------------------------------------
  free  energy   TOTEN  =     -2006.71406680 eV

  energy  without entropy=    -2006.49000725  energy(sigma->0) =    -2006.60203703

 dipolmoment           0.000000      0.000000      0.128291 electrons x Angstroem

 POSITION                                       TOTAL-FORCE (eV/Angst)
 -----------------------------------------------------------------------------------
      4.51390      7.37597      8.00373        -0.000000      0.061036      0.087366
      1.50463      5.27453      8.67854        -0.000000      0.012606      0.037327
      4.51390     12.62036     10.53536        -0.000000     -0.110363     -0.039106
      4.51390      4.29062     10.71828        -0.000000     -0.014489      0.003686
      1.50463     10.47223     11.10221        -0.000000     -0.040608      0.005298
      1.50463      2.01956     11.56340        -0.000000      0.023644      0.056789
      4.51390      9.71791     13.23209        -0.000000      0.036045      0.113072
      4.51390      1.34679     13.74422        -0.000000      0.062037     -0.236758
      1.50463      7.49358     13.96999        -0.000000     -0.272892     -0.214652
      1.50463     13.92616     14.48213        -0.000000      0.097995     -0.151032
      4.51390      6.75119     16.19282        -0.000000     -0.236977     -0.559308
      4.51390     13.18377     16.70495        -0.000000      0.099259      0.113345
      1.50463      4.52686     16.93073        -0.000000     -0.065136      0.189492
      1.50463     10.95944     17.44286        -0.000000      0.086219     -0.524560
      4.51390      3.73311     19.08642        -0.000000     -0.014772     -0.054745
      4.51390     10.17462     19.56256        -0.000000     -0.051879     -0.079827
      1.50463      1.54310     19.99128        -0.000000     -0.017955     -0.028286
      1.50463      7.97525     20.30937        -0.000000      0.082649     -0.001468
      4.51390      0.52306     22.03271        -0.000000     -0.049176     -0.070241
      1.50463     12.98338     22.96001        -0.000000     -0.028900     -0.116628
      1.50463      8.43168      8.98271        -0.000000     -0.056034      0.037640
      4.51390      9.46268     10.12771        -0.000000      0.115669     -0.008956
      2.99093      7.39454     10.90093         0.023354      0.060458     -0.084374
      0.01834      7.39454     10.90093        -0.023354      0.060458     -0.084374
      1.50463      5.21352     11.74907        -0.000000      0.076561     -0.045626
      4.51390      6.51690     12.99133        -0.000000      0.116031      0.295633
      3.00927      4.42019     13.85711         0.012010      0.048657      0.033205
      0.00000      4.42019     13.85711        -0.012010      0.048657      0.033205
      1.50463      2.32347     14.72288        -0.000000     -0.104537     -0.043616
      4.51390      3.55018     15.95207        -0.000000      0.226067      0.102866
      3.00927      1.45347     16.81784         0.088645     -0.052396      0.075402
      0.00000      1.45347     16.81784        -0.088645     -0.052396      0.075402
      1.50463     14.16045     17.68361        -0.000000      0.008246      0.087840
      4.51390      0.61609     18.93956        -0.000000      0.160182      0.003361
      3.06181     13.29036     19.71885         0.178109     -0.117650      0.009326
      5.96600     13.29036     19.71885        -0.178109     -0.117650      0.009326
      1.50463     11.16022     20.48175        -0.000000     -0.091784      0.156460
      4.51390     12.14860     21.80307        -0.000000     -0.077353      0.280779
      2.89415     10.06313     22.36305         0.076486      0.113954     -0.005140
      0.11512     10.06313     22.36305        -0.076486      0.113954     -0.005140
      4.51390      4.34437      7.47773        -0.000000     -0.041616     -0.032495
      4.51390      1.17668     10.47284        -0.000000     -0.033274     -0.032175
      1.50463     13.58139     10.70626        -0.000000     -0.000720     -0.011356
      4.51390     13.01735     13.57147        -0.000000     -0.020103      0.120050
      1.50463     10.62673     14.14274        -0.000000      0.097623      0.294296
      4.51390     10.05063     16.53220        -0.000000     -0.297790     -0.328352
      1.50463      7.66001     17.10348        -0.000000      0.065943      0.563959
      4.51390      7.56711     21.57529        -0.000000      0.014686     -0.043359
      1.50463      4.71247     20.21174        -0.000000      0.032430      0.026713
      1.50463      1.32442     23.22443        -0.000000      0.045385     -0.010264
 -----------------------------------------------------------------------------------
    total drift:                                0.000000     -0.003730     -0.044992
```

The whole job in r²SCAN+rVV10, with the crystal's run, took 171 minutes on a machine with 60 CPU cores. For each point the relaxation's driver returned the following. Its force is the largest on a free atom, after the crystal's are taken off.

| Point | Energy (eV) | Work added back (eV) | Largest force (eV/Å) | Surface energy (J/m²) | Expected further fall (J/m²) | Electronic cycles |
| --- | --- | --- | --- | --- | --- | --- |
| 1 | −2006.3035 | 0.0151 | 0.635 | 1.2375 | 0.0276 | 40 |
| 2 | −2006.6020 | 0.0060 | 0.303 | 1.2099 | 0.0032 | 22 |

At the lowest point, γ = (E_slab + W − N e_crystal)/2A = (−2006.6020 + (0.0060) − 50 × (−40.40105))/(2 × 89.10) = 0.07551 eV/Å², or 1.210 J/m². PET-MAD gave 1.350. The largest force on a held atom is 0.61 eV/Å. The relaxation ends here, since a further step is expected to gain under 0.004 J/m².

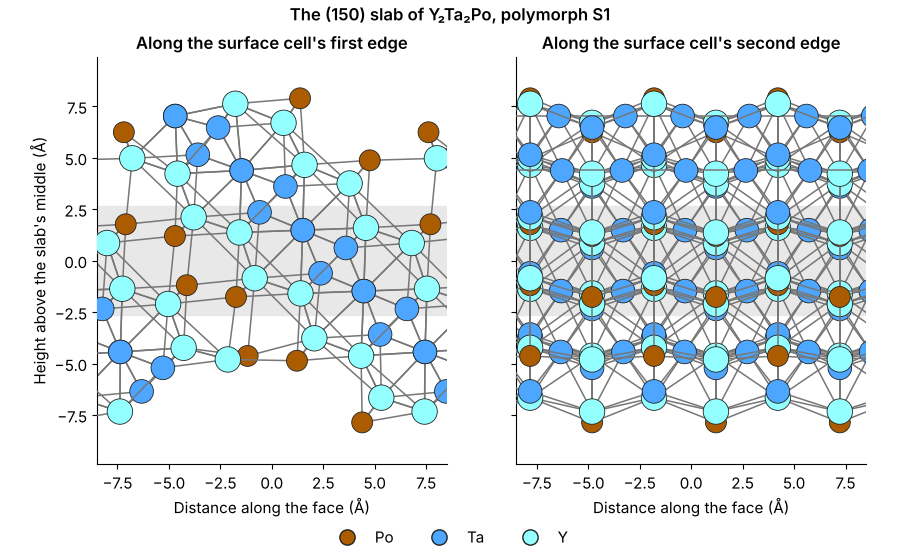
The (150) slab at its lowest point in DFT, seen edge on from two directions, with vacuum above and below. The grey band spans the atoms that were held where the crystal has them.

To test the thickness, the same cut is relaxed in PET-MAD with more repeats and a deeper skin of free atoms, in the cut's own symmetry. It returned:

| Atoms | Thickness (Å) | Energy (eV) | Crystal's energy per atom (eV) | γ (J/m²) |
| --- | --- | --- | --- | --- |
| 50 | 15.37 | −360.3876 | −7.508091 | 1.3502 |
| 60 | 18.34 | −435.4610 | −7.508091 | 1.3509 |
| 70 | 21.30 | −510.6242 | −7.508091 | 1.3435 |

Once relaxed it has Po and Y outermost. The atom that moved most is Po 48, by 2.14 Å. The atoms are numbered in the order of VASP's output. In the table x and y lie in the face and z is the height above the slab's middle, all in Å. The move is from the atom's place in the crystal, and a positive outward move is away from the middle. Neighbours are counted out to the bonds' cutoffs.

| Atom | x | y | z | Move | Outward | Neighbours in the crystal, as cut and relaxed |
| --- | --- | --- | --- | --- | --- | --- |
| Y 1 | 4.514 | 7.376 | −7.334 | 0.205 | −0.181 | 15, 9, 9 |
| Y 2 | 1.505 | 5.275 | −6.659 | 0.248 | −0.118 | 14, 11, 11 |
| Y 3 | 4.514 | 12.620 | −4.802 | 0.272 | −0.264 | 14, 8, 8 |
| Y 4 | 4.514 | 4.291 | −4.619 | 0.069 | +0.065 | 15, 15, 15 |
| Y 5 | 1.505 | 10.472 | −4.235 | 0.094 | −0.093 | 15, 12, 12 |
| Y 6 | 1.505 | 2.020 | −3.774 | 0.081 | −0.042 | 14, 13, 13 |
| Y 7 | 4.514 | 9.718 | −2.105 | held |  | 14, 14, 14 |
| Y 8 | 4.514 | 1.347 | −1.593 | held |  | 15, 15, 15 |
| Y 9 | 1.505 | 7.494 | −1.367 | held |  | 15, 15, 15 |
| Y 10 | 1.505 | 13.926 | −0.855 | held |  | 14, 14, 14 |
| Y 11 | 4.514 | 6.751 | 0.855 | held |  | 14, 14, 13 |
| Y 12 | 4.514 | 13.184 | 1.367 | held |  | 15, 15, 15 |
| Y 13 | 1.505 | 4.527 | 1.593 | held |  | 15, 15, 15 |
| Y 14 | 1.505 | 10.959 | 2.105 | held |  | 14, 14, 14 |
| Y 15 | 4.514 | 3.733 | 3.749 | 0.085 | −0.067 | 14, 13, 12 |
| Y 16 | 4.514 | 10.175 | 4.225 | 0.112 | −0.103 | 15, 14, 14 |
| Y 17 | 1.505 | 1.543 | 4.654 | 0.101 | +0.100 | 15, 15, 15 |
| Y 18 | 1.505 | 7.975 | 4.972 | 0.096 | −0.094 | 14, 10, 10 |
| Y 19 | 4.514 | 0.523 | 6.695 | 0.306 | −0.082 | 14, 11, 11 |
| Y 20 | 1.505 | 12.983 | 7.623 | 0.428 | +0.108 | 15, 11, 11 |
| Ta 21 | 1.505 | 8.432 | −6.355 | 0.252 | −0.181 | 9, 6, 6 |
| Ta 22 | 4.514 | 9.463 | −5.210 | 0.099 | −0.097 | 9, 7, 7 |
| Ta 23 | 2.991 | 7.395 | −4.437 | 0.020 | −0.005 | 12, 12, 12 |
| Ta 24 | 0.018 | 7.395 | −4.437 | 0.020 | −0.005 | 12, 12, 12 |
| Ta 25 | 1.505 | 5.214 | −3.588 | 0.078 | +0.013 | 9, 9, 9 |
| Ta 26 | 4.514 | 6.517 | −2.346 | held |  | 9, 9, 9 |
| Ta 27 | 3.009 | 4.420 | −1.480 | held |  | 12, 12, 12 |
| Ta 28 | 0.000 | 4.420 | −1.480 | held |  | 12, 12, 12 |
| Ta 29 | 1.505 | 2.323 | −0.615 | held |  | 9, 9, 9 |
| Ta 30 | 4.514 | 3.550 | 0.615 | held |  | 9, 9, 9 |
| Ta 31 | 3.009 | 1.453 | 1.480 | held |  | 12, 12, 12 |
| Ta 32 | 0.000 | 1.453 | 1.480 | held |  | 12, 12, 12 |
| Ta 33 | 1.505 | 14.160 | 2.346 | held |  | 9, 9, 9 |
| Ta 34 | 4.514 | 0.616 | 3.602 | 0.042 | +0.027 | 9, 9, 9 |
| Ta 35 | 3.062 | 13.290 | 4.381 | 0.080 | −0.060 | 12, 12, 12 |
| Ta 36 | −0.053 | 13.290 | 4.381 | 0.080 | −0.060 | 12, 12, 12 |
| Ta 37 | 1.505 | 11.160 | 5.144 | 0.166 | −0.163 | 9, 9, 9 |
| Ta 38 | 4.514 | 12.149 | 6.466 | 0.281 | −0.070 | 9, 8, 8 |
| Ta 39 | 2.894 | 10.063 | 7.026 | 0.472 | −0.376 | 12, 7, 7 |
| Ta 40 | 0.115 | 10.063 | 7.026 | 0.472 | −0.376 | 12, 7, 7 |
| Po 41 | 4.514 | 4.344 | −7.860 | 0.262 | +0.172 | 6, 4, 4 |
| Po 42 | 4.514 | 1.177 | −4.865 | 0.138 | +0.138 | 6, 5, 5 |
| Po 43 | 1.505 | 13.581 | −4.631 | 0.476 | +0.476 | 6, 5, 5 |
| Po 44 | 4.514 | 13.017 | −1.766 | held |  | 6, 6, 6 |
| Po 45 | 1.505 | 10.627 | −1.195 | held |  | 6, 6, 6 |
| Po 46 | 4.514 | 10.051 | 1.195 | held |  | 6, 6, 6 |
| Po 47 | 1.505 | 7.660 | 1.766 | held |  | 6, 6, 6 |
| Po 48 | 4.514 | 7.567 | 6.238 | 2.138 | +2.082 | 6, 5, 3 |
| Po 49 | 1.505 | 4.712 | 4.874 | 0.149 | +0.148 | 6, 5, 5 |
| Po 50 | 1.505 | 1.324 | 7.887 | 0.449 | +0.199 | 6, 4, 4 |

These are the cut slab's bonds that have an atom within 2 Å of the outermost ones, with the same pairs of atoms after relaxing.

| Bond | Count | Mean and range as cut (Å) | Relaxed (Å) |
| --- | --- | --- | --- |
| Po–Y | 13 | 3.228 (3.14 to 3.32) | 3.540 (3.08 to 5.44) |
| Ta–Ta | 10 | 2.780 (2.72 to 3.01) | 2.743 (2.58 to 3.24) |
| Ta–Y | 26 | 3.374 (3.12 to 3.63) | 3.261 (2.94 to 3.61) |
| Y–Y | 12 | 3.940 (3.81 to 4.19) | 3.975 (3.73 to 4.49) |

No surface stress is taken from this slab, since a held atom is under more than 0.5 eV/Å or has lost a neighbour.

By Tersoff and Hamann's rule, an STM's current follows the density of the states between the Fermi level and the bias, at the tip. The tip is set to follow the density that those states have on average 2.5 Å above the outermost atom, or 8 times their largest near 5 Å if that is more. From VASP's partial densities the program returned:

| States | Window on the slab's zero (eV) | Levels in it | Density followed (e/Å³) | Lowest and highest tip (Å) | Corrugation (Å) |
| --- | --- | --- | --- | --- | --- |
| filled | 0.21 to 0.71 | 81 | 2.00e−04 | −1.01 and 3.29 | 4.30 |
| empty | 0.71 to 1.21 | 89 | 1.77e−04 | −0.98 and 3.12 | 4.10 |

The tip is kept between −2.0 and 5 Å. An image that rests on few levels depends on the k-mesh.

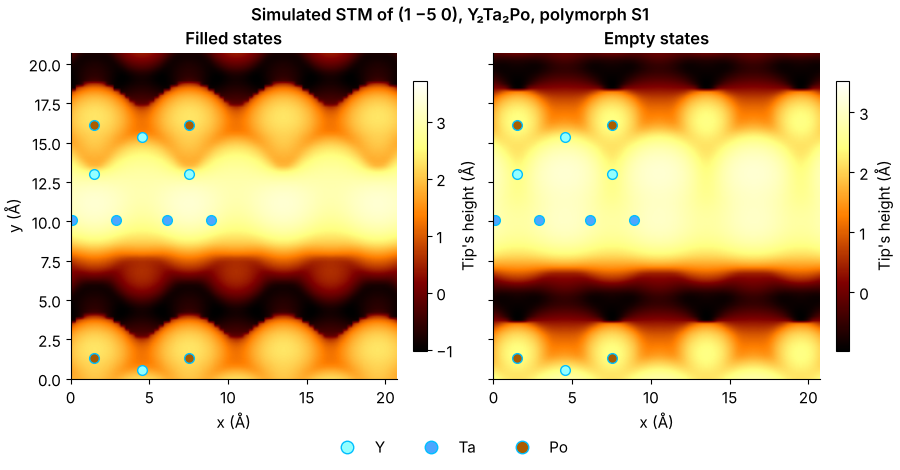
The (150) slab's upper side, which is (1 −5 0), in a simulated constant-current STM, from its filled and empty states within 0.5 eV of the Fermi level. Heights are from the outermost atom, and the atoms within 1.2 Å of that are marked in the left half.

### The (001) face

The slab has 80 atoms in 4 repeats of the crystal, and as cut is 24.1 Å thick between its outermost atoms, with 15.3 Å of vacuum. Its surface cell is 8.383 by 10.665 Å at 101.3°, with an area of 87.66 Å², and its k-mesh is 4×3×1. The cut breaks 10 Ta–Y bonds, 6 Ta–Ta bonds, 8 Y–Y bonds and 4 Po–Y bonds in each surface cell. For speed the projectors are applied in real space, here and in the crystal's run. The cell is twice the face's smallest, so that a plane of atoms can be shared between the two sides. A symmetry turns one side into the other, so the slab has no dipole. The 42 atoms nearest the middle are held.

The crystal itself is calculated first, in a cell with the same surface vectors and a 4×3×6 mesh, so that errors of the mesh cancel. VASP printed:

```
  FREE ENERGIE OF THE ION-ELECTRON SYSTEM (eV)
  ---------------------------------------------------
  free  energy   TOTEN  =      -808.06654361 eV

  energy  without entropy=     -807.97042358  energy(sigma->0) =     -808.01848360

 POSITION                                       TOTAL-FORCE (eV/Angst)
 -----------------------------------------------------------------------------------
     -0.00000      2.25093      5.26622         0.000302      0.040003     -0.000000
      2.09567      8.20630      2.25695        -0.000302     -0.040003      0.000000
      2.09567      3.29987      2.25695         0.000181     -0.006788     -0.000000
     -0.00000      7.15735      5.26622        -0.000181      0.006788     -0.000000
      4.19134      2.25093      5.26622         0.000302      0.040003     -0.000000
      6.28702      8.20630      2.25695        -0.000302     -0.040003      0.000000
      6.28702      3.29987      2.25695         0.000181     -0.006788     -0.000000
      4.19134      7.15735      5.26622        -0.000181      0.006788     -0.000000
      2.09567      0.00000      3.76159         0.000000      0.000000     -0.000000
      2.09567      0.00000      0.75232         0.000000      0.000000     -0.000000
      2.09567      9.58893      5.26622         0.001842      0.059935     -0.000000
      0.00000      0.86829      2.25695        -0.001842     -0.059935     -0.000000
      6.28702      0.00000      3.76159        -0.000000      0.000000     -0.000000
      6.28702      0.00000      0.75232        -0.000000      0.000000     -0.000000
      6.28701      9.58893      5.26622         0.001842      0.059935     -0.000000
      4.19135      0.86829      2.25695        -0.001842     -0.059935     -0.000000
     -0.00000      5.87079      2.25695        -0.003047     -0.011601      0.000000
      2.09567      4.58643      5.26622         0.003047      0.011601      0.000000
      4.19134      5.87079      2.25695        -0.003047     -0.011601      0.000000
      6.28702      4.58643      5.26622         0.003047      0.011601      0.000000
 -----------------------------------------------------------------------------------
    total drift:                                0.000000     -0.000000      0.000000
```

Its 20 atoms have −808.0185 eV, or −40.40092 eV each, and its largest force is 0.060 eV/Å. Those leftover forces are taken off the slab's, and the work that they do is added back to its energy, so that only the face moves the atoms.

The slab's point 1:

```
       N       E                     dE             d eps       ncg     rms          rms(c)
DAV:   1    -0.325483870167E+04   -0.32548E+04   -0.75241E+01 11145   0.262E+01    0.203E+02
DAV:   2    -0.334824912807E+04   -0.93410E+02   -0.23227E+02 13380   0.224E+01    0.172E+02
DAV:   3    -0.335183917227E+04   -0.35900E+01   -0.22467E+02 12960   0.243E+01    0.171E+02
DAV:   4    -0.368049175215E+04   -0.32865E+03   -0.54555E+02 13650   0.330E+01    0.186E+02
DAV:   5    -0.330345917593E+04    0.37703E+03   -0.43260E+02 12960   0.190E+01    0.103E+02
DAV:   6    -0.324543235558E+04    0.58027E+02   -0.88451E+01 13290   0.110E+01    0.707E+01
DAV:   7    -0.323118207422E+04    0.14250E+02   -0.39432E+01 13395   0.588E+00    0.460E+01
DAV:   8    -0.322652286374E+04    0.46592E+01   -0.16735E+01 14040   0.470E+00    0.273E+01
DAV:   9    -0.322362591737E+04    0.28969E+01   -0.91215E+00 14010   0.359E+00    0.272E+01
DAV:  10    -0.322286191283E+04    0.76400E+00   -0.26667E+00 13905   0.203E+00    0.237E+01
DAV:  11    -0.322162044687E+04    0.12415E+01   -0.10123E+00 14220   0.110E+00    0.225E+01
DAV:  12    -0.321932939899E+04    0.22910E+01   -0.22366E+00 12975   0.179E+00    0.185E+01
DAV:  13    -0.321765783941E+04    0.16716E+01   -0.46811E+00 12960   0.241E+00    0.136E+01
DAV:  14    -0.321792246208E+04   -0.26462E+00   -0.12536E+00 13155   0.169E+00    0.105E+01
DAV:  15    -0.321757847354E+04    0.34399E+00   -0.73312E-01 13290   0.119E+00    0.759E+00
DAV:  16    -0.321742870492E+04    0.14977E+00   -0.67285E-01 13590   0.130E+00    0.726E+00
DAV:  17    -0.321743325853E+04   -0.45536E-02   -0.17185E-01 14115   0.658E-01    0.542E+00
DAV:  18    -0.321741640370E+04    0.16855E-01   -0.58325E-02 13680   0.394E-01    0.443E+00
DAV:  19    -0.321741326554E+04    0.31382E-02   -0.45228E-02 13380   0.348E-01    0.312E+00
DAV:  20    -0.321741197886E+04    0.12867E-02   -0.11657E-02 14490   0.217E-01    0.285E+00
DAV:  21    -0.321740853884E+04    0.34400E-02   -0.16684E-02 12840   0.228E-01    0.205E+00
DAV:  22    -0.321740790948E+04    0.62936E-03   -0.73678E-03 12750   0.170E-01    0.152E+00
DAV:  23    -0.321740733680E+04    0.57268E-03   -0.91865E-03 12870   0.210E-01    0.113E+00
DAV:  24    -0.321740832956E+04   -0.99276E-03   -0.40347E-03 12675   0.139E-01    0.812E-01
DAV:  25    -0.321740895758E+04   -0.62802E-03   -0.17496E-03 13050   0.874E-02    0.736E-01
DAV:  26    -0.321740871990E+04    0.23768E-03   -0.97598E-04 12225   0.894E-02    0.513E-01
DAV:  27    -0.321740880937E+04   -0.89476E-04   -0.36175E-04  9555   0.385E-02    0.424E-01
DAV:  28    -0.321740916743E+04   -0.35806E-03   -0.54146E-04 10305   0.551E-02    0.291E-01
DAV:  29    -0.321740918220E+04   -0.14761E-04   -0.18746E-04  9465   0.372E-02
   1 F= -.32174092E+04 E0= -.32172408E+04  d E =-.336682E+00

  FREE ENERGIE OF THE ION-ELECTRON SYSTEM (eV)
  ---------------------------------------------------
  free  energy   TOTEN  =     -3217.40918220 eV

  energy  without entropy=    -3217.07250042  energy(sigma->0) =    -3217.24084131

 POSITION                                       TOTAL-FORCE (eV/Angst)
 -----------------------------------------------------------------------------------
      2.14342      8.11790      9.21388         0.061618     -0.004123     -0.092335
      2.06832      3.31759      9.24689         0.026383      0.194741     -0.052317
      6.22379      8.11206      9.22091        -0.051579      0.025839     -0.105697
      6.29683      3.12592      9.12308        -0.028373      0.103783      0.093817
      0.00609      2.20854     12.17042        -0.035886      0.042617     -0.169008
     -0.01323      7.08301     12.09266        -0.001033     -0.070156     -0.005260
      4.17826      2.20787     12.16371         0.027609      0.056551     -0.161691
      4.19948      7.08499     12.13146        -0.002338      0.005842     -0.008925
      2.09567      8.20630     15.17318        -0.038797     -0.132018     -0.021714
      2.09567      3.29987     15.17318        -0.002578      0.016500     -0.009366
      6.28702      8.20630     15.17318         0.036583     -0.125027     -0.023653
      6.28702      3.29987     15.17318        -0.000216      0.068293     -0.143058
     -0.00000      2.25093     18.18245        -0.011890      0.031905      0.006154
     -0.00000      7.15735     18.18245         0.000706     -0.016575     -0.011942
      4.19134      2.25093     18.18245         0.012553      0.038519      0.005729
      4.19134      7.15735     18.18245        -0.000866      0.011921      0.001598
      2.09567      8.20630     21.19171        -0.012498     -0.036503     -0.005461
      2.09567      3.29987     21.19171         0.000801     -0.013390     -0.000810
      6.28702      8.20630     21.19171         0.011688     -0.029893     -0.005901
      6.28702      3.29987     21.19171        -0.000828      0.014804      0.012803
     -0.00000      2.25093     24.20098        -0.036589      0.122376      0.021462
     -0.00000      7.15735     24.20098         0.000163     -0.067175      0.142303
      4.19134      2.25093     24.20098         0.038681      0.129361      0.019553
      4.19134      7.15735     24.20098         0.002478     -0.016177      0.008283
      2.10876      8.24936     27.21045        -0.028239     -0.057690      0.161290
      2.08753      3.37224     27.24270         0.002194     -0.005369      0.007721
      6.28093      8.24869     27.20374         0.036259     -0.043733      0.168563
      6.30025      3.37422     27.28150         0.001039      0.070806      0.004434
      0.06323      2.34516     30.15325         0.049967     -0.023739      0.107195
     -0.00982      7.33131     30.25108         0.028075     -0.106991     -0.093192
      4.14360      2.33932     30.16028        -0.060083      0.006057      0.093804
      4.21870      7.13964     30.12727        -0.026197     -0.198287      0.052206
      6.27796      0.05608      8.01637         0.035381      0.013381      0.154436
      0.07518      0.72549      9.23934        -0.065987      0.295624      0.288230
      4.10390      0.73162      9.23138         0.065441      0.298714      0.291101
      0.00037     10.39512     10.71522        -0.020004     -0.077490      0.391364
      4.18565     10.42696     10.71083        -0.003664      0.051648     -0.120464
      2.08488      9.51583     12.17090        -0.101928     -0.168551      0.011955
      6.29419      9.51990     12.16710         0.107807     -0.182222      0.019815
      2.09567      0.00000     13.66854         0.000909     -0.077988     -0.168371
      6.28702      0.00000     13.66854        -0.010692     -0.077008     -0.327896
      0.00000      0.86829     15.17318        -0.042104     -0.135189      0.089491
      4.19135      0.86829     15.17318         0.036033     -0.133867      0.082852
      2.09567      0.00000     16.67781        -0.000353      0.123037     -0.085382
      6.28702      0.00000     16.67781        -0.001642      0.116201      0.125093
      2.09567      9.58893     18.18245         0.037573      0.025422      0.046808
      6.28701      9.58893     18.18245        -0.029874      0.028095      0.047672
      2.09567      0.00000     19.68708         0.000322      0.018350     -0.007141
      6.28702      0.00000     19.68708        -0.000397     -0.018516      0.011066
      0.00000      0.86829     21.19171         0.029406     -0.032028     -0.045459
      4.19135      0.86829     21.19171        -0.037247     -0.029492     -0.044606
      2.09567      0.00000     22.69635         0.001668     -0.116444     -0.126479
      6.28702      0.00000     22.69635         0.000163     -0.122701      0.084648
      2.09567      9.58893     24.20098        -0.035959      0.138292     -0.088711
      6.28701      9.58893     24.20098         0.041836      0.139494     -0.095183
      2.09567      0.00000     25.70562         0.010683      0.077608      0.324367
      6.28702      0.00000     25.70562        -0.000976      0.079387      0.162636
     -0.00718      0.93732     27.20706        -0.107545      0.178495     -0.022071
      4.20213      0.94139     27.20326         0.101353      0.164728     -0.014395
      2.10136      0.03027     28.66333         0.003640     -0.051771      0.122527
      6.28665      0.06211     28.65894         0.019617      0.077443     -0.387460
      2.18311      9.72560     30.14278        -0.067839     -0.296389     -0.289706
      6.21184      9.73173     30.13482         0.068569     -0.293457     -0.286571
      0.00906     10.40115     31.35779        -0.035605     -0.016342     -0.159969
     -0.00674      5.80243      8.67817        -0.020110      0.015646      0.040167
      4.18496      5.74245      8.68386         0.023867      0.001341      0.052617
      2.09177      4.59172     12.12497         0.000762     -0.063229     -0.028790
      6.28355      4.55272     12.06899         0.006876     -0.053948     -0.006117
     -0.00000      5.87079     15.17318        -0.020774     -0.062412     -0.135497
      4.19134      5.87079     15.17318         0.011215     -0.086517     -0.095243
      2.09567      4.58643     18.18245         0.000005      0.017130      0.003995
      6.28702      4.58643     18.18245        -0.001349      0.014138      0.007863
     -0.00000      5.87079     21.19171         0.001364     -0.011477     -0.004306
      4.19134      5.87079     21.19171         0.000028     -0.014437     -0.001029
      2.09567      4.58643     24.20098        -0.011265      0.087331      0.097501
      6.28702      4.58643     24.20098         0.021149      0.067002      0.140847
      0.00346      5.90451     27.30517        -0.006276      0.053606      0.005992
      4.19525      5.86551     27.24919        -0.000900      0.063714      0.029199
      2.10206      4.71478     30.69030        -0.021481     -0.001058     -0.050253
      6.29375      4.65480     30.69599         0.019497     -0.016366     -0.037724
 -----------------------------------------------------------------------------------
    total drift:                                0.002910      0.010683      0.013527
```

The whole job in r²SCAN+rVV10, with the crystal's run, took 242 minutes on a machine with 60 CPU cores. For each point the relaxation's driver returned the following. Its force is the largest on a free atom, after the crystal's are taken off.

| Point | Energy (eV) | Work added back (eV) | Largest force (eV/Å) | Surface energy (J/m²) | Expected further fall (J/m²) | Electronic cycles |
| --- | --- | --- | --- | --- | --- | --- |
| 1 | −3217.2408 | 0.0241 | 0.462 | 1.3577 | 0.0346 | 29 |

At the lowest point, γ = (E_slab + W − N e_crystal)/2A = (−3217.2408 + (0.0241) − 80 × (−40.40092))/(2 × 87.66) = 0.08474 eV/Å², or 1.358 J/m². PET-MAD gave 1.527. The largest force on a held atom is 0.34 eV/Å. No step was taken in DFT, so this is its energy at PET-MAD's geometry, and a step is expected to gain 0.0346 J/m².

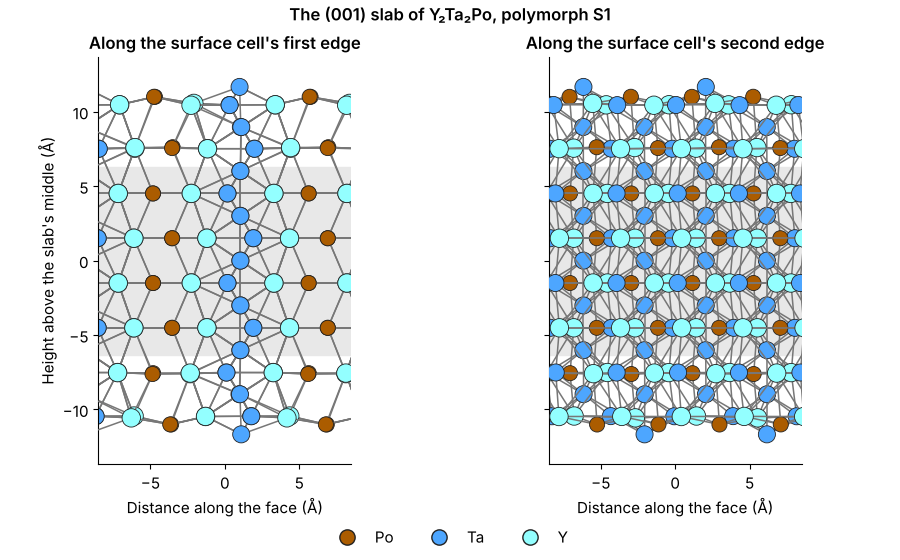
The (001) slab as PET-MAD relaxed it, seen edge on from two directions, with vacuum above and below. The grey band spans the atoms that were held where the crystal has them.

To test the thickness, the same cut is relaxed in PET-MAD with more repeats and a deeper skin of free atoms, in the cut's own symmetry. It returned:

| Atoms | Thickness (Å) | Energy (eV) | Crystal's energy per atom (eV) | γ (J/m²) |
| --- | --- | --- | --- | --- |
| 80 | 24.07 | −583.8592 | −7.507048 | 1.5266 |
| 100 | 30.09 | −734.0150 | −7.507048 | 1.5252 |

Once relaxed it has Ta outermost. The atom that moved most is Po 79, by 0.49 Å. The atoms are numbered in the order of VASP's output. In the table x and y lie in the face and z is the height above the slab's middle, all in Å. The move is from the atom's place in the crystal, and a positive outward move is away from the middle. Neighbours are counted out to the bonds' cutoffs.

| Atom | x | y | z | Move | Outward | Neighbours in the crystal, as cut and relaxed |
| --- | --- | --- | --- | --- | --- | --- |
| Y 1 | 2.143 | 8.118 | −10.473 | 0.117 | −0.059 | 15, 11, 11 |
| Y 2 | 2.068 | 3.318 | −10.440 | 0.098 | −0.092 | 14, 10, 10 |
| Y 3 | 6.224 | 8.112 | −10.466 | 0.131 | −0.066 | 15, 11, 11 |
| Y 4 | 6.297 | 3.126 | −10.564 | 0.177 | +0.032 | 14, 11, 11 |
| Y 5 | 0.006 | 2.209 | −7.517 | 0.043 | −0.007 | 15, 15, 15 |
| Y 6 | −0.013 | 7.083 | −7.594 | 0.104 | +0.071 | 14, 14, 14 |
| Y 7 | 4.178 | 2.208 | −7.523 | 0.045 | 0.000 | 15, 15, 15 |
| Y 8 | 4.199 | 7.085 | −7.556 | 0.080 | +0.032 | 14, 14, 14 |
| Y 9 | 2.096 | 8.206 | −4.514 | held |  | 15, 15, 15 |
| Y 10 | 2.096 | 3.300 | −4.514 | held |  | 14, 14, 14 |
| Y 11 | 6.287 | 8.206 | −4.514 | held |  | 15, 15, 15 |
| Y 12 | 6.287 | 3.300 | −4.514 | held |  | 14, 14, 14 |
| Y 13 | 0.000 | 2.251 | −1.505 | held |  | 15, 15, 15 |
| Y 14 | 0.000 | 7.157 | −1.505 | held |  | 14, 14, 14 |
| Y 15 | 4.191 | 2.251 | −1.505 | held |  | 15, 15, 15 |
| Y 16 | 4.191 | 7.157 | −1.505 | held |  | 14, 14, 14 |
| Y 17 | 2.096 | 8.206 | 1.505 | held |  | 15, 15, 15 |
| Y 18 | 2.096 | 3.300 | 1.505 | held |  | 14, 14, 14 |
| Y 19 | 6.287 | 8.206 | 1.505 | held |  | 15, 15, 15 |
| Y 20 | 6.287 | 3.300 | 1.505 | held |  | 14, 14, 14 |
| Y 21 | 0.000 | 2.251 | 4.514 | held |  | 15, 15, 15 |
| Y 22 | 0.000 | 7.157 | 4.514 | held |  | 14, 14, 14 |
| Y 23 | 4.191 | 2.251 | 4.514 | held |  | 15, 15, 15 |
| Y 24 | 4.191 | 7.157 | 4.514 | held |  | 14, 14, 14 |
| Y 25 | 2.109 | 8.249 | 7.523 | 0.045 | 0.000 | 15, 15, 15 |
| Y 26 | 2.088 | 3.372 | 7.556 | 0.080 | +0.032 | 14, 14, 14 |
| Y 27 | 6.281 | 8.249 | 7.517 | 0.043 | −0.007 | 15, 15, 15 |
| Y 28 | 6.300 | 3.374 | 7.594 | 0.104 | +0.071 | 14, 14, 14 |
| Y 29 | 0.063 | 2.345 | 10.466 | 0.131 | −0.066 | 15, 11, 11 |
| Y 30 | −0.010 | 7.331 | 10.564 | 0.177 | +0.032 | 14, 11, 11 |
| Y 31 | 4.144 | 2.339 | 10.473 | 0.117 | −0.059 | 15, 11, 11 |
| Y 32 | 4.219 | 7.140 | 10.440 | 0.098 | −0.092 | 14, 10, 10 |
| Ta 33 | 6.278 | 0.056 | −11.671 | 0.371 | −0.366 | 12, 6, 6 |
| Ta 34 | 0.075 | 0.725 | −10.448 | 0.182 | −0.085 | 9, 7, 7 |
| Ta 35 | 4.104 | 0.732 | −10.456 | 0.179 | −0.077 | 9, 7, 7 |
| Ta 36 | 2.096 | −0.062 | −8.972 | 0.084 | −0.056 | 12, 11, 11 |
| Ta 37 | 6.281 | −0.030 | −8.976 | 0.060 | −0.052 | 12, 12, 12 |
| Ta 38 | 2.085 | 9.516 | −7.516 | 0.074 | −0.007 | 9, 9, 9 |
| Ta 39 | 6.294 | 9.520 | −7.520 | 0.069 | −0.003 | 9, 9, 9 |
| Ta 40 | 2.096 | 0.000 | −6.019 | held |  | 12, 12, 12 |
| Ta 41 | 6.287 | 0.000 | −6.019 | held |  | 12, 12, 12 |
| Ta 42 | 0.000 | 0.868 | −4.514 | held |  | 9, 9, 9 |
| Ta 43 | 4.191 | 0.868 | −4.514 | held |  | 9, 9, 9 |
| Ta 44 | 2.096 | 0.000 | −3.009 | held |  | 12, 12, 12 |
| Ta 45 | 6.287 | 0.000 | −3.009 | held |  | 12, 12, 12 |
| Ta 46 | 2.096 | 9.589 | −1.505 | held |  | 9, 9, 9 |
| Ta 47 | 6.287 | 9.589 | −1.505 | held |  | 9, 9, 9 |
| Ta 48 | 2.096 | 0.000 | 0.000 | held |  | 12, 12, 12 |
| Ta 49 | 6.287 | 0.000 | 0.000 | held |  | 12, 12, 12 |
| Ta 50 | 0.000 | 0.868 | 1.505 | held |  | 9, 9, 9 |
| Ta 51 | 4.191 | 0.868 | 1.505 | held |  | 9, 9, 9 |
| Ta 52 | 2.096 | 0.000 | 3.009 | held |  | 12, 12, 12 |
| Ta 53 | 6.287 | 0.000 | 3.009 | held |  | 12, 12, 12 |
| Ta 54 | 2.096 | 9.589 | 4.514 | held |  | 9, 9, 9 |
| Ta 55 | 6.287 | 9.589 | 4.514 | held |  | 9, 9, 9 |
| Ta 56 | 2.096 | 0.000 | 6.019 | held |  | 12, 12, 12 |
| Ta 57 | 6.287 | 0.000 | 6.019 | held |  | 12, 12, 12 |
| Ta 58 | −0.007 | 0.937 | 7.520 | 0.069 | −0.003 | 9, 9, 9 |
| Ta 59 | 4.202 | 0.941 | 7.516 | 0.074 | −0.007 | 9, 9, 9 |
| Ta 60 | 2.101 | 0.030 | 8.976 | 0.060 | −0.052 | 12, 12, 12 |
| Ta 61 | 6.287 | 0.062 | 8.972 | 0.084 | −0.056 | 12, 11, 11 |
| Ta 62 | 2.183 | 9.726 | 10.456 | 0.179 | −0.077 | 9, 7, 7 |
| Ta 63 | 6.212 | 9.732 | 10.448 | 0.182 | −0.085 | 9, 7, 7 |
| Ta 64 | 2.105 | −0.056 | 11.671 | 0.371 | −0.366 | 12, 6, 6 |
| Po 65 | −0.007 | 5.802 | −11.009 | 0.481 | +0.476 | 6, 5, 5 |
| Po 66 | 4.185 | 5.742 | −11.003 | 0.488 | +0.471 | 6, 5, 5 |
| Po 67 | 2.092 | 4.592 | −7.562 | 0.039 | +0.039 | 6, 6, 6 |
| Po 68 | 6.284 | 4.553 | −7.618 | 0.101 | +0.095 | 6, 6, 6 |
| Po 69 | 0.000 | 5.871 | −4.514 | held |  | 6, 6, 6 |
| Po 70 | 4.191 | 5.871 | −4.514 | held |  | 6, 6, 6 |
| Po 71 | 2.096 | 4.586 | −1.505 | held |  | 6, 6, 6 |
| Po 72 | 6.287 | 4.586 | −1.505 | held |  | 6, 6, 6 |
| Po 73 | 0.000 | 5.871 | 1.505 | held |  | 6, 6, 6 |
| Po 74 | 4.191 | 5.871 | 1.505 | held |  | 6, 6, 6 |
| Po 75 | 2.096 | 4.586 | 4.514 | held |  | 6, 6, 6 |
| Po 76 | 6.287 | 4.586 | 4.514 | held |  | 6, 6, 6 |
| Po 77 | 0.003 | 5.905 | 7.618 | 0.101 | +0.095 | 6, 6, 6 |
| Po 78 | 4.195 | 5.865 | 7.562 | 0.039 | +0.039 | 6, 6, 6 |
| Po 79 | 2.102 | 4.715 | 11.003 | 0.488 | +0.471 | 6, 5, 5 |
| Po 80 | 6.294 | 4.655 | 11.009 | 0.481 | +0.476 | 6, 5, 5 |

These are the cut slab's bonds that have an atom within 2 Å of the outermost ones, with the same pairs of atoms after relaxing.

| Bond | Count | Mean and range as cut (Å) | Relaxed (Å) |
| --- | --- | --- | --- |
| Po–Y | 24 | 3.243 (3.14 to 3.32) | 3.324 (3.15 to 3.70) |
| Ta–Ta | 14 | 2.763 (2.72 to 3.01) | 2.655 (2.58 to 2.74) |
| Ta–Y | 38 | 3.355 (3.12 to 3.63) | 3.333 (3.07 to 3.68) |
| Y–Y | 24 | 3.940 (3.81 to 4.19) | 3.900 (3.69 to 4.30) |

The surface stress f is the face's pull on the crystal along it. VASP printed these stresses for the slab's lowest point and then for the crystal, where a negative one is tension. x and y are those of the coordinates above, in which the surface cell's edges are (8.383, 0.000) and (−2.096, 10.457) Å.

```
  Direction    XX          YY          ZZ          XY          YZ          ZX
  in kB      -6.57342   -10.30320    -3.69175    -0.01241    -3.56108    -0.17271

  Direction    XX          YY          ZZ          XY          YZ          ZX
  in kB      -1.98778    -1.60924     0.28388    -0.03083     0.00000     0.00000
```

With the slab's cell of 3451.5 Å³, and the 2110.3 Å³ that its atoms fill in the crystal, f = −0.01 (σ_slab V_slab − σ_crystal V_crystal)/2A in N/m. So f_xx = −0.01 × (−6.573 × 3451.5 − (−1.988) × 2110.3)/(2 × 87.66) = 1.05 N/m, and likewise f_yy = 1.83 and f_xy = 0.00. Its principal values are 1.05 and 1.83 N/m. A positive value means that the face would shrink, and each is the mean of the slab's two sides.

The error bar of this face's principal stresses, in N/m, is 0.031 for the mesh, as tested on (010). It leaves out the thickness and the held atoms.

By Tersoff and Hamann's rule, an STM's current follows the density of the states between the Fermi level and the bias, at the tip. The tip is set to follow the density that those states have on average 2.5 Å above the outermost atom, or 8 times their largest near 5 Å if that is more. From VASP's partial densities the program returned:

| States | Window on the slab's zero (eV) | Levels in it | Density followed (e/Å³) | Lowest and highest tip (Å) | Corrugation (Å) |
| --- | --- | --- | --- | --- | --- |
| filled | 1.38 to 1.88 | 116 | 2.38e−04 | 0.48 and 3.00 | 2.52 |
| empty | 1.88 to 2.38 | 114 | 2.18e−04 | 0.53 and 3.07 | 2.54 |

The tip is kept between −2.0 and 5 Å. An image that rests on few levels depends on the k-mesh.

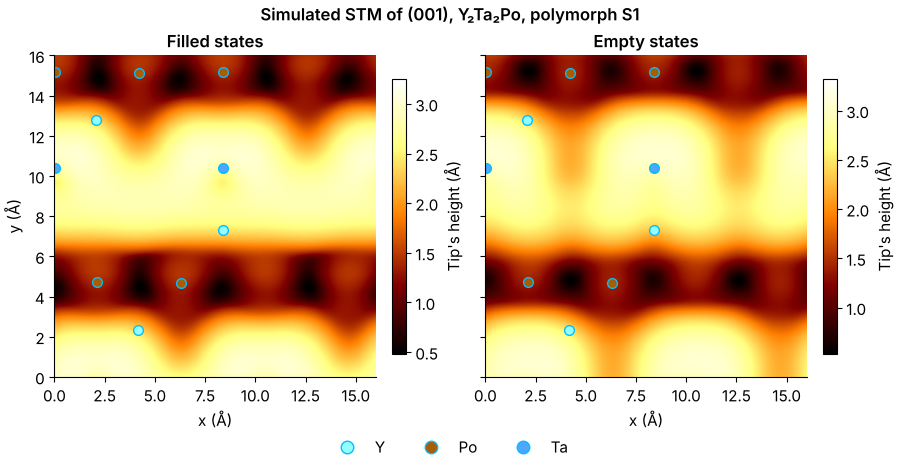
The (001) slab's upper side in a simulated constant-current STM, from its filled and empty states within 0.5 eV of the Fermi level. Heights are from the outermost atom, and the atoms within 1.2 Å of that are marked up to x = 9 Å.

## What the slabs give

| Face | DFT (J/m²) | PET-MAD (J/m²) | Ratio | 2γ in DFT (meV/Å²) |
| --- | --- | --- | --- | --- |
| (010) | 0.595 | 0.721 | 0.83 | 74.2 |
| (150) | 1.210 | 1.350 | 0.90 | 151.0 |
| (001) | 1.358 | 1.527 | 0.89 | 169.5 |

The errors of (010) in J/m² are 0.001 for further relaxation, 0.000 for the thickness and 0.001 for the mesh, which combine as √(0.001² + 0.000² + 0.001²) = 0.001 (rounded up to 0.01). The errors of (150) in J/m² are 0.003 for further relaxation, 0.007 for the thickness and 0.001 for the mesh, which combine as √(0.003² + 0.007² + 0.001²) = 0.008. The errors of (001) in J/m² are 0.035 for further relaxation, 0.001 for the thickness and 0.001 for the mesh, which combine as √(0.035² + 0.001² + 0.001²) = 0.035. The mesh's was found on (010), and is taken for every face. The error bars cover further relaxation, the thickness and the mesh. They don't cover the functional's own error.

The least work that parts the crystal along (010) is that of making two faces, 2γ = 1.189 J/m². A real crack takes more.

## Result

Of the 3 faces calculated in r²SCAN+rVV10, the lowest is (010) at 0.59 ± 0.01 J/m², with Po outermost. Its cut breaks 4 Po–Y bonds in each surface cell. Making two such faces takes 2γ = 1.19 J/m², or 74 meV/Å². Next come (150) at 1.21 ± 0.01 and (001) at 1.36 ± 0.04 J/m². PET-MAD gives 0.72, 1.35 and 1.53 for these. The error bars cover further relaxation, the thickness and the mesh. They don't cover the functional's own error. In PET-MAD the 12 faces run from 0.72 to 1.73 J/m².

By PET-MAD's energies the equilibrium crystal has the most area on (010) (44% of its area), (131) (20%) and (001) (16%), with a mean of 1.18 J/m².

## Limits

The faces are clean, in vacuum and at 0 K, and have the crystal's own composition. A rearrangement that one shake missed, a reconstruction in a larger cell, another termination or adsorbed molecules could lower them. The relaxation of (150) ended with forces of up to 0.30 eV/Å. Its next step was expected to gain 0.003 J/m², and later ones could gain more. The relaxation of (001) ended with forces of up to 0.46 eV/Å. Its next step was expected to gain 0.035 J/m², and later ones could gain more. (001) has one DFT point, at PET-MAD's geometry. The two sides of (150) differ, so its energy is their mean. Spin–orbit coupling is left out, though it is strong in Ta and Po.



Further known sources of error: the slab's atoms that were held still.
